# Local structure and the atoms' vibrations: BaEuZnBr6, polymorph S267

The nominal charges in BaEuZnBr6 are Ba +2, Eu +2, Zn +2 and Br -1.

The phonons here are calculated in the learned interatomic potential that was used for the structure search.

Total scattering and X-ray absorption fine structure see distances between atoms, blurred by vibration. Neighbours tend to move together, so the blur is less than their separate motions would give. For two atoms joined by the unit vector d, the mean square relative displacement is σ² = d·U₁·d + d·U₂·d − 2⟨(d·u₁)(d·u₂)⟩, where U is an atom's own mean square displacement and the last term is summed over all the phonons with their phases.

## Polymorph S267

The phonons are the learned potential's, from a supercell of 1170 atoms and a mesh of 10×10×8 wave vectors. Distances are those of its static structure, with no thermal expansion.

### Near contacts

Each row is a set of contacts that symmetry makes equal, in the first shell of its two elements. Two elements are listed if their shortest distance is within 1.25 times the larger of their nearest-neighbour distances. A shell ends at the widest gap in their distances that begins within 1.35 times the shortest. σ² is in Å². The last column is the share of the two atoms' separate motion at 300 K that their moving together removes.

| Pair | Length (Å) | In the primitive cell | σ² at 20 K | σ² at 100 K | σ² at 200 K | σ² at 300 K | σ² at 450 K | σ² at 600 K | Correlation |
| --- | --- | --- | --- | --- | --- | --- | --- | --- | --- |
| Zn–Br | 2.381 | 1 | 0.0021 | 0.0023 | 0.0032 | 0.0044 | 0.0063 | 0.0083 | 89% |
| Zn–Br | 2.394 | 1 | 0.0022 | 0.0024 | 0.0034 | 0.0047 | 0.0068 | 0.0089 | 88% |
| Zn–Br | 2.396 | 1 | 0.0022 | 0.0024 | 0.0034 | 0.0047 | 0.0068 | 0.0089 | 90% |
| Zn–Br | 2.403 | 1 | 0.0022 | 0.0025 | 0.0035 | 0.0049 | 0.0070 | 0.0092 | 89% |
| Zn–Br | 2.407 | 1 | 0.0022 | 0.0025 | 0.0037 | 0.0051 | 0.0073 | 0.0096 | 88% |
| Zn–Br | 2.427 | 1 | 0.0023 | 0.0027 | 0.0039 | 0.0055 | 0.0079 | 0.0104 | 87% |
| Zn–Br | 2.429 | 1 | 0.0024 | 0.0027 | 0.0040 | 0.0056 | 0.0081 | 0.0107 | 88% |
| Zn–Br | 2.433 | 1 | 0.0024 | 0.0028 | 0.0041 | 0.0056 | 0.0082 | 0.0107 | 85% |
| Ba–Br | 3.163 | 1 | 0.0026 | 0.0039 | 0.0068 | 0.0098 | 0.0145 | 0.0193 | 71% |
| Ba–Br | 3.196 | 1 | 0.0028 | 0.0044 | 0.0077 | 0.0112 | 0.0166 | 0.0220 | 67% |
| Ba–Br | 3.199 | 1 | 0.0029 | 0.0046 | 0.0081 | 0.0119 | 0.0176 | 0.0233 | 73% |
| Ba–Br | 3.232 | 1 | 0.0031 | 0.0051 | 0.0090 | 0.0132 | 0.0196 | 0.0260 | 67% |
| Ba–Br | 3.264 | 1 | 0.0029 | 0.0047 | 0.0083 | 0.0121 | 0.0179 | 0.0237 | 63% |
| Ba–Br | 3.281 | 1 | 0.0032 | 0.0053 | 0.0095 | 0.0139 | 0.0206 | 0.0273 | 59% |
| Ba–Br | 3.287 | 1 | 0.0031 | 0.0051 | 0.0091 | 0.0134 | 0.0198 | 0.0263 | 63% |
| Ba–Br | 3.313 | 1 | 0.0034 | 0.0060 | 0.0108 | 0.0159 | 0.0236 | 0.0313 | 61% |
| Ba–Br | 3.325 | 1 | 0.0033 | 0.0061 | 0.0111 | 0.0163 | 0.0243 | 0.0323 | 61% |
| Ba–Br | 3.338 | 1 | 0.0035 | 0.0064 | 0.0118 | 0.0173 | 0.0257 | 0.0342 | 52% |
| Ba–Br | 3.343 | 1 | 0.0036 | 0.0066 | 0.0121 | 0.0178 | 0.0265 | 0.0352 | 58% |
| Ba–Br | 3.346 | 1 | 0.0036 | 0.0066 | 0.0121 | 0.0179 | 0.0266 | 0.0354 | 59% |
| Ba–Br | 3.352 | 1 | 0.0037 | 0.0068 | 0.0124 | 0.0183 | 0.0273 | 0.0362 | 54% |
| Ba–Br | 3.366 | 1 | 0.0037 | 0.0074 | 0.0136 | 0.0201 | 0.0299 | 0.0398 | 57% |
| Ba–Br | 3.369 | 1 | 0.0040 | 0.0078 | 0.0145 | 0.0215 | 0.0320 | 0.0425 | 56% |
| Ba–Br | 3.418 | 1 | 0.0043 | 0.0088 | 0.0164 | 0.0242 | 0.0361 | 0.0480 | 46% |
| Eu–Br | 2.919 | 1 | 0.0022 | 0.0029 | 0.0048 | 0.0069 | 0.0101 | 0.0134 | 81% |
| Eu–Br | 2.933 | 1 | 0.0022 | 0.0030 | 0.0050 | 0.0072 | 0.0106 | 0.0140 | 79% |
| Eu–Br | 3.043 | 1 | 0.0025 | 0.0038 | 0.0066 | 0.0096 | 0.0141 | 0.0187 | 72% |
| Eu–Br | 3.070 | 1 | 0.0027 | 0.0043 | 0.0075 | 0.0109 | 0.0162 | 0.0215 | 72% |
| Eu–Br | 3.085 | 1 | 0.0028 | 0.0045 | 0.0079 | 0.0115 | 0.0171 | 0.0227 | 70% |
| Eu–Br | 3.105 | 1 | 0.0031 | 0.0054 | 0.0096 | 0.0141 | 0.0209 | 0.0278 | 63% |
| Eu–Br | 3.122 | 1 | 0.0032 | 0.0054 | 0.0097 | 0.0143 | 0.0212 | 0.0282 | 68% |
| Eu–Br | 3.125 | 1 | 0.0032 | 0.0056 | 0.0100 | 0.0147 | 0.0219 | 0.0291 | 60% |
| Eu–Br | 3.138 | 1 | 0.0032 | 0.0056 | 0.0100 | 0.0147 | 0.0219 | 0.0290 | 68% |
| Eu–Br | 3.146 | 1 | 0.0033 | 0.0060 | 0.0109 | 0.0160 | 0.0238 | 0.0316 | 66% |
| Eu–Br | 3.166 | 1 | 0.0037 | 0.0070 | 0.0130 | 0.0192 | 0.0285 | 0.0379 | 58% |
| Eu–Br | 3.211 | 1 | 0.0037 | 0.0073 | 0.0134 | 0.0198 | 0.0295 | 0.0392 | 53% |
| Eu–Br | 3.213 | 1 | 0.0040 | 0.0081 | 0.0150 | 0.0222 | 0.0331 | 0.0441 | 49% |
| Eu–Br | 3.297 | 1 | 0.0045 | 0.0100 | 0.0188 | 0.0279 | 0.0417 | 0.0554 | 40% |

Where a shell is narrow, a measurement sees its thermal σ² and the static variance of its lengths added together. By kind, and split at any gap of over 0.2 Å, these are:

| Pair | Contacts in the primitive cell | Mean length (Å) | Static variance (Å²) | Thermal σ² at 20 K (Å²) | At 300 K | Range of lengths (Å) | Range of σ² at 300 K |
| --- | --- | --- | --- | --- | --- | --- | --- |
| Zn–Br | 8 | 2.409 | 0.0003 | 0.0022 | 0.0051 | 2.381 to 2.433 | 0.0044 to 0.0056 |
| Ba–Br | 16 | 3.300 | 0.0049 | 0.0034 | 0.0159 | 3.163 to 3.418 | 0.0098 to 0.0242 |
| Eu–Br | 14 | 3.112 | 0.0097 | 0.0032 | 0.0149 | 2.919 to 3.297 | 0.0069 to 0.0279 |

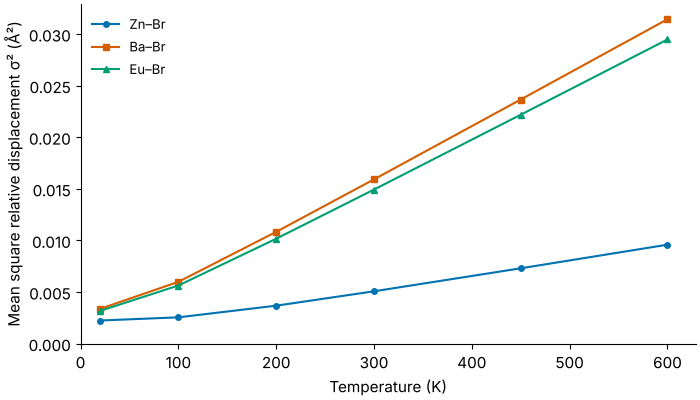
The mean σ² of each kind of near contact in S267. A stiff bond has a small value that rises slowly.

### Pair distribution

Every pair within 13.5 Å adds a Gaussian of variance σ² at its distance. With ρᵢⱼ(r) the pairs of two elements per Å and per atom, each counted from both of its atoms, ρ the atoms per Å³ and w an element's weight, G(r) = Σ wᵢ·wⱼ·ρᵢⱼ(r)/(⟨w⟩²·r) − 4πr·ρ. Here ρ = 1/32.729. For X-rays w is taken as the atomic number, and for neutrons it is the natural element's scattering length in pymatgen's table. At 300 K, in 1/Å²:

| r (Å) | X-rays | neutrons |
| --- | --- | --- |
| 1.20 | −0.46 | −0.46 |
| 1.30 | −0.50 | −0.50 |
| 1.40 | −0.54 | −0.54 |
| 1.50 | −0.58 | −0.58 |
| 1.60 | −0.61 | −0.61 |
| 1.70 | −0.65 | −0.65 |
| 1.80 | −0.69 | −0.69 |
| 1.90 | −0.73 | −0.73 |
| 2.00 | −0.77 | −0.77 |
| 2.10 | −0.81 | −0.81 |
| 2.20 | −0.82 | −0.81 |
| 2.30 | −0.42 | −0.24 |
| 2.40 | 0.41 | 0.90 |
| 2.50 | −0.38 | −0.17 |
| 2.60 | −0.95 | −0.94 |
| 2.70 | −1.02 | −1.02 |
| 2.80 | −0.84 | −0.88 |
| 2.90 | −0.22 | −0.38 |
| 3.00 | 0.55 | 0.23 |
| 3.10 | 1.38 | 0.81 |
| 3.20 | 1.77 | 0.99 |
| 3.30 | 1.32 | 0.59 |
| 3.40 | 0.44 | 0.00 |
| 3.50 | −0.21 | −0.28 |
| 3.60 | −0.28 | 0.00 |
| 3.70 | 0.09 | 0.66 |
| 3.80 | 0.46 | 1.20 |
| 3.90 | 0.55 | 1.29 |
| 4.00 | 0.42 | 1.03 |
| 4.10 | 0.18 | 0.64 |
| 4.20 | −0.14 | 0.24 |
| 4.30 | −0.44 | −0.12 |
| 4.40 | −0.61 | −0.32 |
| 4.50 | −0.64 | −0.38 |
| 4.60 | −0.61 | −0.40 |
| 4.70 | −0.57 | −0.43 |
| 4.80 | −0.50 | −0.51 |
| 4.90 | −0.41 | −0.61 |
| 5.00 | −0.35 | −0.72 |
| 5.10 | −0.35 | −0.80 |
| 5.20 | −0.27 | −0.72 |
| 5.30 | −0.05 | −0.45 |
| 5.40 | 0.25 | −0.07 |
| 5.50 | 0.55 | 0.28 |
| 5.60 | 0.82 | 0.50 |
| 5.70 | 0.98 | 0.61 |
| 5.80 | 0.93 | 0.59 |
| 5.90 | 0.65 | 0.45 |
| 6.00 | 0.28 | 0.25 |
| 6.10 | 0.00 | 0.12 |
| 6.20 | −0.11 | 0.10 |
| 6.30 | −0.11 | 0.11 |
| 6.40 | −0.06 | 0.09 |
| 6.50 | 0.02 | 0.06 |
| 6.60 | 0.11 | 0.04 |
| 6.70 | 0.17 | 0.01 |
| 6.80 | 0.13 | −0.08 |
| 6.90 | −0.05 | −0.25 |
| 7.00 | −0.33 | −0.44 |
| 7.10 | −0.58 | −0.56 |
| 7.20 | −0.64 | −0.49 |
| 7.30 | −0.43 | −0.17 |
| 7.40 | 0.00 | 0.31 |
| 7.50 | 0.41 | 0.74 |
| 7.60 | 0.54 | 0.89 |
| 7.70 | 0.34 | 0.71 |
| 7.80 | −0.01 | 0.35 |
| 7.90 | −0.30 | −0.02 |
| 8.00 | −0.48 | −0.31 |

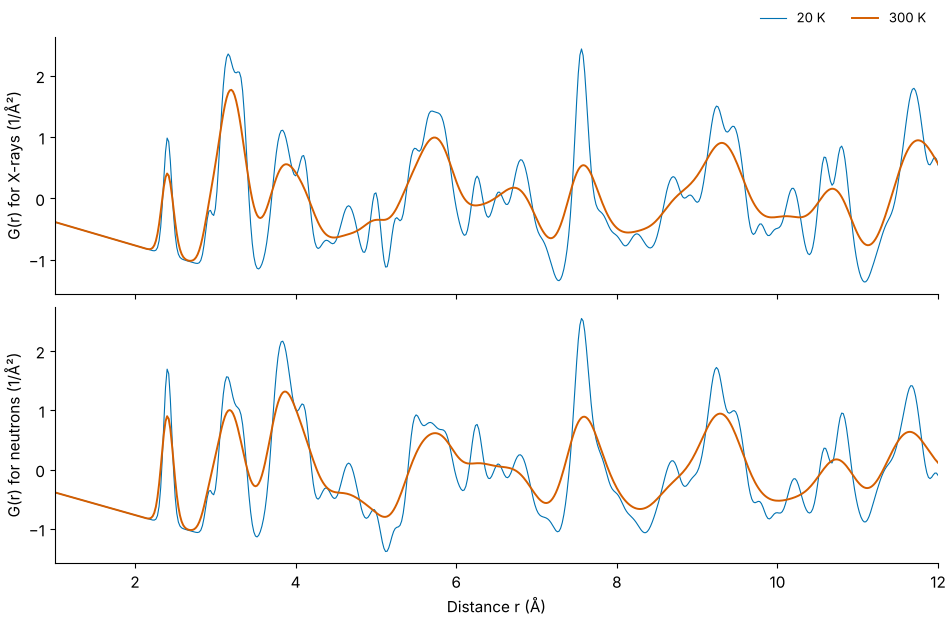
The reduced pair distribution function of S267 at 20 and 300 K, weighted for X-rays and for neutrons. The peaks' widths come from harmonic vibration alone, with no instrument's blur.

### Kinetic energies and isotopes

An atom's kinetic energy K is half of its share of every mode's energy, and its mean force constant is its mass times its mean square angular frequency. K exceeds the classical 3kT/2 by an amount that, when hot, goes as the force constant over the mass, so among one element's sites the stiffest draws the heavy isotopes most. Modes too soft to count elsewhere are given their classical energy here. For a nominal isotope one unit heavier than the element's mean mass m, whether or not it has one, ln β = (K/kT − 3/2)/(m + 1), to first order in the mass. For the first site below at 300 K that is (41.033/25.852 − 1.5)/(65.38 + 1) = 1.31×10⁻³. Between two phases at equilibrium the difference of their 1000 ln β is the vibrational part of the fractionation, per thousand. In the heaviest elements the nucleus's size matters more.

| Element | Atoms | Nearest neighbour (Å) | K at 20 K (meV) | K at 300 K | K at 600 K | Force constant (N/m) | 1000 ln β at 300 K | At 600 K |
| --- | --- | --- | --- | --- | --- | --- | --- | --- |
| Zn | 1 | 2.381 | 14.630 | 41.033 | 78.699 | 119 | 1.31 | 0.33 |
| Zn | 1 | 2.394 | 14.222 | 40.911 | 78.636 | 112 | 1.24 | 0.31 |
| Br | 1 | 2.433 | 10.113 | 39.868 | 78.105 | 70 | 0.52 | 0.13 |
| Br | 1 | 2.394 | 9.656 | 39.798 | 78.070 | 65 | 0.49 | 0.12 |
| Br | 1 | 3.105 | 8.433 | 39.429 | 77.882 | 41 | 0.31 | 0.08 |
| Br | 1 | 3.125 | 8.534 | 39.448 | 77.892 | 43 | 0.32 | 0.08 |
| Br | 1 | 2.381 | 9.403 | 39.786 | 78.065 | 65 | 0.48 | 0.12 |
| Br | 1 | 2.407 | 8.991 | 39.687 | 78.014 | 58 | 0.43 | 0.11 |
| Br | 1 | 2.933 | 8.917 | 39.605 | 77.972 | 53 | 0.40 | 0.10 |
| Br | 1 | 2.919 | 8.738 | 39.580 | 77.959 | 51 | 0.38 | 0.10 |
| Br | 1 | 2.429 | 9.582 | 39.745 | 78.043 | 62 | 0.46 | 0.12 |
| Br | 1 | 2.396 | 9.889 | 39.822 | 78.083 | 67 | 0.50 | 0.13 |
| Br | 1 | 2.427 | 9.809 | 39.796 | 78.069 | 65 | 0.49 | 0.12 |
| Br | 1 | 2.403 | 9.312 | 39.734 | 78.038 | 61 | 0.46 | 0.12 |
| Ba | 1 | 3.196 | 7.938 | 39.387 | 77.862 | 67 | 0.17 | 0.04 |
| Ba | 1 | 3.163 | 7.861 | 39.377 | 77.857 | 66 | 0.17 | 0.04 |
| Eu | 1 | 2.919 | 7.523 | 39.351 | 77.844 | 69 | 0.15 | 0.04 |
| Eu | 1 | 2.933 | 7.541 | 39.352 | 77.844 | 70 | 0.15 | 0.04 |

## Limits

As a test, six supercells were drawn from the harmonic phonons' own distribution of displacements, with zero-point motion. This is the rms force that the harmonic constants miss in them, as a share of the whole, at the first of 100, 300 and 600 K where it passes 40%. The test's supercell is smaller than the phonons', and has harmonic constants of its own. A large share need not shift an element's mean frequency much.

| T (K) | All atoms of S267 | Zn | Br | Ba | Eu |
| --- | --- | --- | --- | --- | --- |
| 600 | 44% | 41% | 44% | 46% | 49% |

The motion is harmonic, so the peaks are symmetric. These values have no error bar of their own. The potential has no spins, so magnetic order, its heat capacity and its coupling to the lattice are left out. In S267 44% of the rms force at 600 K isn't harmonic, so its values at that temperature and above are rough. No separate long-range electric term is added to the phonons, so the splitting of longitudinal from transverse optical modes is missing at Γ and rough near it. Neutrons are strongly absorbed by natural Eu, and that absorption is left out.
